# Inelastic neutron scattering: MnAsTe4F, polymorph S4

The nominal charges in MnAsTe4F are Mn +4, As +5, Te -2 and F -1.

The phonons here are calculated in the learned interatomic potential that was used for the structure search.

A neutron that creates a phonon loses that phonon's energy, so the scattering at each momentum transfer Q maps the spectrum. For one mode of angular frequency ω and eigenvector e, the strength is |Σ b·exp(−Q·U·Q/2)·(Q·e)/√m|²·(n + 1)·ħ/(2ω). Σ runs over the primitive cell's N atoms, b is the natural element's coherent scattering length in pymatgen's table, U the atom's mean square displacement, m its mass and n the mode's occupation. The dynamical matrix is taken at Q with the atoms' positions in its phases, so e already holds the phase factor through which the atoms interfere. S(Q, E) is the sum of the strengths in an energy bin, averaged over the directions of Q, and divided by N and by the bin's width. Modes under 0.1 THz are left out.

## Polymorph S4

The phonons are the learned potential's, from a supercell of 210 atoms. In each of 40 shells of Q, 0.25 1/Å thick, 100 vectors were drawn at random. The table gives S(Q, E) in thousandths of fm² per meV and atom, averaged over ranges of Q in 1/Å. Empty rows are skipped. Below the optical modes the scattering comes from few of the vectors, and is the least sure. Warming fills the low modes, but its thermal factor also weakens every one-phonon line, so the warm spectrum can lie under the cold one at high energies.

| Energy (meV) | 20 K, Q 0 to 2 | 20 K, Q 2 to 4 | 20 K, Q 4 to 6 | 20 K, Q 6 to 8 | 20 K, Q 8 to 10 | 300 K, Q 2 to 10 |
| --- | --- | --- | --- | --- | --- | --- |
| 0.0 to 1.3 | 5.0 | 54.4 | 119.3 | 221.4 | 345.0 | 699.8 |
| 1.3 to 2.6 | 3.9 | 45.3 | 103.6 | 183.5 | 264.2 | 443.6 |
| 2.6 to 3.8 | 3.5 | 36.7 | 86.9 | 158.2 | 250.7 | 333.4 |
| 3.8 to 5.1 | 3.3 | 36.4 | 88.8 | 167.8 | 232.3 | 300.2 |
| 5.1 to 6.4 | 4.7 | 46.9 | 117.3 | 211.7 | 314.5 | 333.4 |
| 6.4 to 7.7 | 5.3 | 44.7 | 122.7 | 219.7 | 319.1 | 294.1 |
| 7.7 to 9.0 | 4.6 | 35.2 | 93.6 | 171.7 | 238.2 | 205.2 |
| 9.0 to 10.2 | 4.1 | 30.1 | 80.8 | 137.2 | 216.7 | 158.2 |
| 10.2 to 11.5 | 4.6 | 32.7 | 80.7 | 150.9 | 216.1 | 147.0 |
| 11.5 to 12.8 | 3.7 | 25.1 | 68.6 | 119.5 | 182.3 | 111.5 |
| 12.8 to 14.1 | 3.4 | 21.2 | 52.3 | 91.2 | 145.9 | 79.6 |
| 14.1 to 15.4 | 2.4 | 15.2 | 40.8 | 74.7 | 106.2 | 58.0 |
| 15.4 to 16.6 | 3.0 | 17.5 | 48.0 | 82.0 | 124.4 | 64.0 |
| 16.6 to 17.9 | 2.8 | 13.9 | 39.8 | 65.5 | 105.8 | 49.9 |
| 17.9 to 19.2 | 2.0 | 10.4 | 28.6 | 48.0 | 76.5 | 33.5 |
| 19.2 to 20.5 | 3.3 | 21.5 | 54.0 | 99.6 | 150.2 | 68.2 |
| 20.5 to 21.8 | 2.4 | 17.9 | 47.2 | 83.8 | 124.7 | 59.1 |
| 21.8 to 23.0 | 2.2 | 15.3 | 40.0 | 72.2 | 100.4 | 47.4 |
| 23.0 to 24.3 | 3.6 | 17.3 | 42.3 | 83.0 | 117.5 | 49.2 |
| 24.3 to 25.6 | 1.5 | 7.0 | 17.9 | 31.4 | 45.3 | 19.7 |
| 25.6 to 26.9 | 0.7 | 4.5 | 13.6 | 21.8 | 36.3 | 15.1 |
| 26.9 to 28.2 | 1.3 | 7.7 | 20.1 | 36.5 | 53.1 | 22.7 |
| 28.2 to 29.5 | 0.3 | 4.8 | 11.3 | 17.9 | 26.2 | 12.1 |
| 29.5 to 30.7 | 0.4 | 4.7 | 14.2 | 16.0 | 30.8 | 12.8 |
| 30.7 to 32.0 | 0.8 | 7.9 | 20.1 | 39.1 | 49.1 | 22.1 |
| 32.0 to 33.3 | 1.1 | 8.3 | 22.9 | 41.0 | 56.0 | 23.9 |
| 33.3 to 34.6 | 0.6 | 4.1 | 7.8 | 17.1 | 25.8 | 9.8 |
| 41.0 to 42.3 | 0.1 | 1.7 | 3.3 | 5.1 | 7.4 | 3.2 |
| 42.3 to 43.5 | 0.1 | 1.7 | 3.6 | 7.9 | 14.5 | 4.9 |
| 43.5 to 44.8 | 0.2 | 2.0 | 4.0 | 5.6 | 8.8 | 3.8 |
| 44.8 to 46.1 | 0.2 | 1.8 | 5.0 | 9.4 | 13.5 | 5.2 |
| 46.1 to 47.4 | 0.9 | 4.6 | 12.7 | 21.2 | 29.3 | 11.8 |
| 47.4 to 48.7 | 0.7 | 4.1 | 9.7 | 15.6 | 22.6 | 9.1 |
| 48.7 to 49.9 | 1.5 | 7.7 | 17.4 | 38.0 | 50.0 | 19.6 |

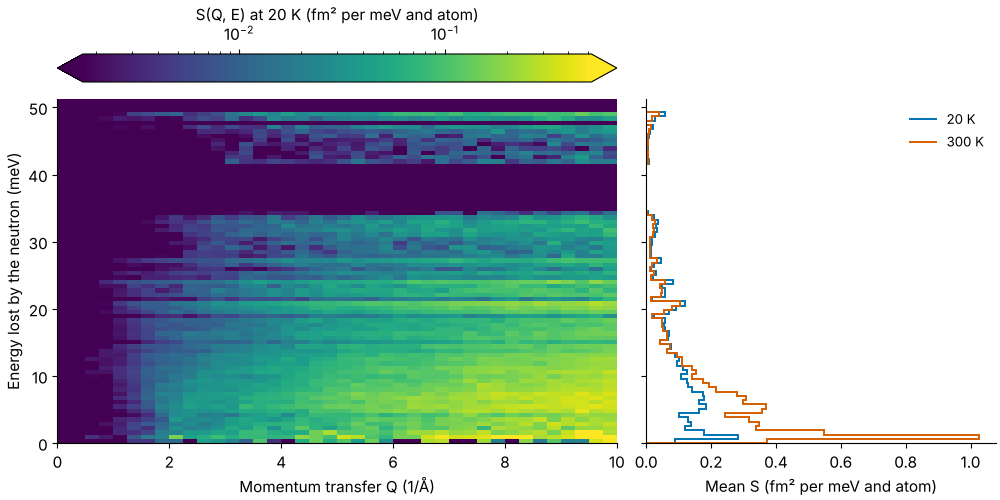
The coherent one-phonon scattering by a powder of S4 at 20 K (left, on a logarithmic scale), and its mean over Q from 2 to 10 1/Å at two temperatures (right). The speckle comes from sampling 100 vectors in each shell of Q.

These are the peaks of the mean spectrum at 20 K. A peak is a bin, 0.64 meV wide, that stands over three combined standard errors above the dip between it and any higher one. The search starts after the first bin that lies wholly above 0.1 THz, and at most the ten highest are listed. The spectrum is highest at 1.0 meV, with S = 0.2823 ±0.0125, but that bin doesn't pass this test, so the table omits it.

| Energy (meV) | THz | S (fm² per meV and atom) | Standard error of S over ten batches of directions |
| --- | --- | --- | --- |
| 5.4 | 1.32 | 0.1839 | ±0.0048 |
| 6.7 | 1.63 | 0.1794 | ±0.0033 |
| 10.6 | 2.55 | 0.1257 | ±0.0024 |
| 14.4 | 3.48 | 0.0757 | ±0.0018 |
| 16.3 | 3.95 | 0.0698 | ±0.0011 |
| 20.8 | 5.03 | 0.1184 | ±0.0028 |
| 22.1 | 5.34 | 0.0573 | ±0.0010 |
| 24.0 | 5.81 | 0.0811 | ±0.0030 |
| 27.2 | 6.58 | 0.0441 | ±0.0007 |
| 49.0 | 11.84 | 0.0566 | ±0.0030 |

## Limits

As a test, six supercells were drawn from the harmonic phonons' own distribution of displacements, with zero-point motion. This is the rms force that the harmonic constants miss in them, as a share of the whole, at the first of 100, 300 and 600 K where it passes 40%. A large share need not shift an element's mean frequency much.

| T (K) | All atoms of S4 | F | Mn | As | Te |
| --- | --- | --- | --- | --- | --- |
| 300 | 58% | 40% | 40% | 70% | 60% |

The bars cover the sampling alone. Incoherent scattering, absorption, scattering by several phonons and the modes' widths are left out, as is which Q and E an instrument can reach. With the force constants interpolated between the supercell's own wave vectors, S4 has imaginary modes down to 0.67i THz, which are left out of any sum that meets them. At q = (−1/4, 1/12, 1/12) in the conventional cell's reciprocal axes, interpolation gives 0.67i THz, and a supercell that holds that wave vector gives 0.46i THz. So the structure may distort when cold, and values that hang on the lowest modes are unsure. In S4 58% of the rms force at 300 K isn't harmonic, so its values at that temperature and above are rough. No separate long-range electric term is added to the phonons, so the splitting of longitudinal from transverse optical modes is missing at Γ and rough near it. The potential has no spins, and magnetic scattering is left out.
